# Local structure and the atoms' vibrations: BaMgZnCd2O5, polymorph F1

The nominal charges in BaMgZnCd2O5 are Ba +2, Mg +2, Zn +2, Cd +2 and O -2.

The phonons here are calculated in the learned interatomic potential that was used for the structure search.

Total scattering and X-ray absorption fine structure see distances between atoms, blurred by vibration. Neighbours tend to move together, so the blur is less than their separate motions would give. For two atoms joined by the unit vector d, the mean square relative displacement is σ² = d·U₁·d + d·U₂·d − 2⟨(d·u₁)(d·u₂)⟩, where U is an atom's own mean square displacement and the last term is summed over all the phonons with their phases.

Polymorph F1 is an ensemble of orderings. This covers ordering F1-1 (Cmc2_1, 20 atoms) and ordering F1-18 (P1, 40 atoms), which stand for 78% and 22% of its weight at 300 K, each for itself and for any uncalculated orderings that are assigned to it.

## Ordering F1-1

The phonons are the learned potential's, from a supercell of 2860 atoms and a mesh of 18×14×4 wave vectors. Distances are those of its static structure, with no thermal expansion.

### Near contacts

Each row is a set of contacts that symmetry makes equal, in the first shell of its two elements. Two elements are listed if their shortest distance is within 1.25 times the larger of their nearest-neighbour distances. A shell ends at the widest gap in their distances that begins within 1.35 times the shortest. σ² is in Å². The last column is the share of the two atoms' separate motion at 300 K that their moving together removes.

| Pair | Length (Å) | In the primitive cell | σ² at 20 K | σ² at 100 K | σ² at 200 K | σ² at 300 K | σ² at 450 K | σ² at 600 K | Correlation |
| --- | --- | --- | --- | --- | --- | --- | --- | --- | --- |
| Mg–O | 1.976 | 4 | 0.0034 | 0.0034 | 0.0037 | 0.0043 | 0.0054 | 0.0067 | 59% |
| Mg–O | 1.995 | 2 | 0.0036 | 0.0037 | 0.0041 | 0.0049 | 0.0063 | 0.0078 | 52% |
| Mg–O | 2.165 | 2 | 0.0065 | 0.0072 | 0.0097 | 0.0130 | 0.0184 | 0.0241 | 30% |
| Mg–O | 2.326 | 2 | 0.0080 | 0.0096 | 0.0142 | 0.0197 | 0.0285 | 0.0375 | −6% |
| Zn–O | 1.964 | 2 | 0.0028 | 0.0029 | 0.0033 | 0.0039 | 0.0051 | 0.0064 | 63% |
| Zn–O | 2.011 | 4 | 0.0033 | 0.0034 | 0.0041 | 0.0051 | 0.0068 | 0.0087 | 57% |
| Zn–O | 2.144 | 2 | 0.0050 | 0.0058 | 0.0082 | 0.0112 | 0.0160 | 0.0209 | 37% |
| Zn–O | 2.357 | 2 | 0.0064 | 0.0084 | 0.0132 | 0.0186 | 0.0271 | 0.0357 | −4% |
| Cd–O | 2.196 | 2 | 0.0029 | 0.0031 | 0.0038 | 0.0047 | 0.0064 | 0.0082 | 54% |
| Cd–O | 2.243 | 2 | 0.0032 | 0.0034 | 0.0043 | 0.0054 | 0.0074 | 0.0095 | 49% |
| Cd–O | 2.244 | 2 | 0.0031 | 0.0033 | 0.0040 | 0.0050 | 0.0068 | 0.0087 | 50% |
| Cd–O | 2.245 | 2 | 0.0031 | 0.0033 | 0.0040 | 0.0050 | 0.0068 | 0.0087 | 50% |
| Cd–O | 2.246 | 2 | 0.0032 | 0.0035 | 0.0043 | 0.0055 | 0.0075 | 0.0096 | 49% |
| Cd–O | 2.317 | 4 | 0.0041 | 0.0044 | 0.0057 | 0.0075 | 0.0106 | 0.0137 | 49% |
| Cd–O | 2.319 | 4 | 0.0042 | 0.0046 | 0.0060 | 0.0080 | 0.0112 | 0.0146 | 48% |
| Cd–O | 2.443 | 4 | 0.0049 | 0.0058 | 0.0085 | 0.0116 | 0.0166 | 0.0218 | 24% |
| Ba–O | 2.773 | 4 | 0.0046 | 0.0055 | 0.0080 | 0.0109 | 0.0156 | 0.0204 | 25% |
| Ba–O | 2.787 | 4 | 0.0041 | 0.0050 | 0.0072 | 0.0098 | 0.0140 | 0.0183 | 24% |
| Ba–O | 2.817 | 4 | 0.0059 | 0.0075 | 0.0117 | 0.0164 | 0.0239 | 0.0315 | 14% |
| Ba–O | 2.848 | 4 | 0.0059 | 0.0077 | 0.0120 | 0.0169 | 0.0246 | 0.0325 | 12% |
| Ba–Zn | 3.214 | 2 | 0.0023 | 0.0031 | 0.0051 | 0.0073 | 0.0108 | 0.0142 | 37% |
| Ba–Ba | 3.454 | 2 | 0.0019 | 0.0027 | 0.0046 | 0.0067 | 0.0099 | 0.0131 | 44% |
| Ba–Ba | 4.487 | 2 | 0.0030 | 0.0059 | 0.0109 | 0.0162 | 0.0241 | 0.0320 | 17% |

Where a shell is narrow, a measurement sees its thermal σ² and the static variance of its lengths added together. By kind, and split at any gap of over 0.2 Å, these are:

| Pair | Contacts in the primitive cell | Mean length (Å) | Static variance (Å²) | Thermal σ² at 20 K (Å²) | At 300 K | Range of lengths (Å) | Range of σ² at 300 K |
| --- | --- | --- | --- | --- | --- | --- | --- |
| Mg–O | 10 | 2.088 | 0.0193 | 0.0050 | 0.0092 | 1.976 to 2.326 | 0.0043 to 0.0197 |
| Zn–O from 1.96 Å | 8 | 2.033 | 0.0045 | 0.0036 | 0.0063 | 1.964 to 2.144 | 0.0039 to 0.0112 |
| Zn–O from 2.36 Å | 2 | 2.357 | 0.0000 | 0.0064 | 0.0186 | 2.357 to 2.357 | 0.0186 to 0.0186 |
| Cd–O | 22 | 2.303 | 0.0059 | 0.0038 | 0.0073 | 2.196 to 2.443 | 0.0047 to 0.0116 |
| Ba–O | 16 | 2.806 | 0.0008 | 0.0051 | 0.0135 | 2.773 to 2.848 | 0.0098 to 0.0169 |
| Ba–Zn | 2 | 3.214 | 0.0000 | 0.0023 | 0.0073 | 3.214 to 3.214 | 0.0073 to 0.0073 |
| Ba–Ba from 3.45 Å | 2 | 3.454 | 0.0000 | 0.0019 | 0.0067 | 3.454 to 3.454 | 0.0067 to 0.0067 |
| Ba–Ba from 4.49 Å | 2 | 4.487 | 0.0000 | 0.0030 | 0.0162 | 4.487 to 4.487 | 0.0162 to 0.0162 |

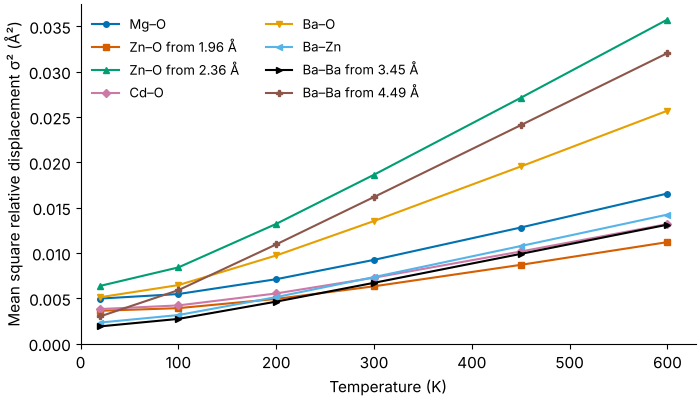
The mean σ² of each kind of near contact in ordering F1-1. A stiff bond has a small value that rises slowly.

### Pair distribution

Every pair within 13.5 Å adds a Gaussian of variance σ² at its distance. With ρᵢⱼ(r) the pairs of two elements per Å and per atom, each counted from both of its atoms, ρ the atoms per Å³ and w an element's weight, G(r) = Σ wᵢ·wⱼ·ρᵢⱼ(r)/(⟨w⟩²·r) − 4πr·ρ. Here ρ = 1/13.414. For X-rays w is taken as the atomic number, and for neutrons it is the natural element's scattering length in pymatgen's table. At 300 K, in 1/Å²:

| r (Å) | X-rays | neutrons |
| --- | --- | --- |
| 1.20 | −1.12 | −1.12 |
| 1.30 | −1.22 | −1.22 |
| 1.40 | −1.31 | −1.31 |
| 1.50 | −1.41 | −1.41 |
| 1.60 | −1.50 | −1.50 |
| 1.70 | −1.59 | −1.59 |
| 1.80 | −1.66 | −1.59 |
| 1.90 | −1.28 | 0.02 |
| 2.00 | −0.74 | 2.04 |
| 2.10 | −1.03 | 0.34 |
| 2.20 | 0.27 | 1.68 |
| 2.30 | 0.45 | 1.82 |
| 2.40 | −0.88 | −0.09 |
| 2.50 | −1.72 | −1.37 |
| 2.60 | −1.90 | −1.72 |
| 2.70 | −1.28 | −1.04 |
| 2.80 | −0.58 | −0.08 |
| 2.90 | −0.80 | 0.54 |
| 3.00 | −1.29 | 0.86 |
| 3.10 | −0.25 | 0.95 |
| 3.20 | 4.80 | 1.53 |
| 3.30 | 7.06 | 1.81 |
| 3.40 | 6.08 | 2.48 |
| 3.50 | 6.56 | 1.74 |
| 3.60 | 2.62 | −1.02 |
| 3.70 | −0.92 | −2.45 |
| 3.80 | −2.09 | −2.26 |
| 3.90 | −2.17 | −0.92 |
| 4.00 | −1.56 | 1.00 |
| 4.10 | −1.10 | 2.12 |
| 4.20 | −1.55 | 1.10 |
| 4.30 | −2.29 | −1.00 |
| 4.40 | −1.36 | −1.51 |
| 4.50 | −0.25 | −0.91 |
| 4.60 | −1.15 | −0.69 |
| 4.70 | −0.89 | −0.30 |
| 4.80 | −1.21 | −0.52 |
| 4.90 | −2.14 | −1.23 |
| 5.00 | −1.17 | −0.73 |
| 5.10 | −0.24 | 0.10 |
| 5.20 | −1.07 | 0.06 |
| 5.30 | −1.66 | −0.48 |
| 5.40 | −0.75 | −0.57 |
| 5.50 | 1.76 | 0.94 |
| 5.60 | 4.41 | 3.14 |
| 5.70 | 4.22 | 3.42 |
| 5.80 | 2.81 | 2.08 |
| 5.90 | 3.41 | 1.92 |
| 6.00 | 4.17 | 1.65 |
| 6.10 | 1.78 | −0.53 |
| 6.20 | −2.22 | −2.69 |
| 6.30 | −3.57 | −3.02 |
| 6.40 | −1.81 | −1.95 |
| 6.50 | 0.01 | −1.60 |
| 6.60 | −0.92 | −2.57 |
| 6.70 | −1.62 | −2.55 |
| 6.80 | −0.74 | −1.05 |
| 6.90 | −0.13 | 0.57 |
| 7.00 | 0.43 | 1.63 |
| 7.10 | 1.97 | 2.33 |
| 7.20 | 1.93 | 2.09 |
| 7.30 | −0.06 | 0.87 |
| 7.40 | −1.66 | 0.35 |
| 7.50 | −1.76 | 1.33 |
| 7.60 | −0.82 | 1.66 |
| 7.70 | 0.80 | 0.88 |
| 7.80 | 1.44 | 0.22 |
| 7.90 | −0.79 | −0.63 |
| 8.00 | −3.07 | −1.72 |

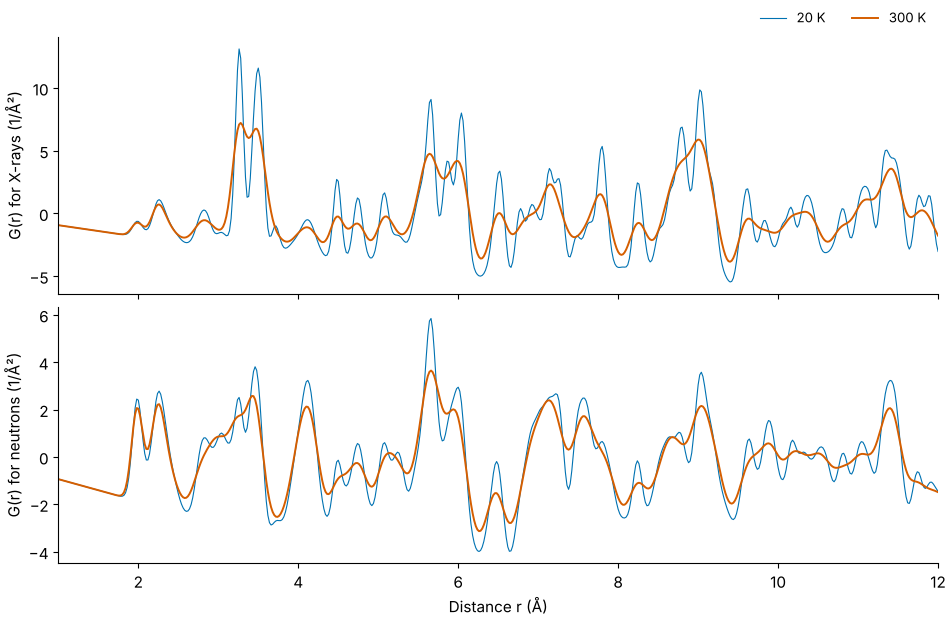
The reduced pair distribution function of ordering F1-1 at 20 and 300 K, weighted for X-rays and for neutrons. The peaks' widths come from harmonic vibration alone, with no instrument's blur.

### Kinetic energies and isotopes

An atom's kinetic energy K is half of its share of every mode's energy, and its mean force constant is its mass times its mean square angular frequency. K exceeds the classical 3kT/2 by an amount that, when hot, goes as the force constant over the mass, so among one element's sites the stiffest draws the heavy isotopes most. Modes too soft to count elsewhere are given their classical energy here. For a nominal isotope one unit heavier than the element's mean mass m, whether or not it has one, ln β = (K/kT − 3/2)/(m + 1), to first order in the mass. For the first site below at 300 K that is (48.171/25.852 − 1.5)/(16.00 + 1) = 21.37×10⁻³. Between two phases at equilibrium the difference of their 1000 ln β is the vibrational part of the fractionation, per thousand. In the heaviest elements the nucleus's size matters more.

| Element | Atoms | Nearest neighbour (Å) | K at 20 K (meV) | K at 300 K | K at 600 K | Force constant (N/m) | 1000 ln β at 300 K | At 600 K |
| --- | --- | --- | --- | --- | --- | --- | --- | --- |
| O | 2 | 2.244 | 32.597 | 48.171 | 82.476 | 127 | 21.37 | 5.60 |
| O | 2 | 2.243 | 33.136 | 48.382 | 82.586 | 130 | 21.85 | 5.72 |
| O | 2 | 2.011 | 35.763 | 50.014 | 83.492 | 154 | 25.57 | 6.75 |
| O | 2 | 1.995 | 30.677 | 47.757 | 82.307 | 123 | 20.43 | 5.41 |
| O | 2 | 1.964 | 39.907 | 52.760 | 85.046 | 195 | 31.82 | 8.52 |
| Mg | 2 | 1.976 | 30.768 | 47.662 | 82.240 | 184 | 13.58 | 3.58 |
| Zn | 2 | 1.964 | 17.268 | 41.963 | 79.198 | 172 | 1.86 | 0.48 |
| Cd | 2 | 2.196 | 12.979 | 40.531 | 78.449 | 160 | 0.60 | 0.15 |
| Cd | 2 | 2.244 | 12.750 | 40.441 | 78.402 | 152 | 0.57 | 0.14 |
| Ba | 2 | 2.773 | 9.738 | 39.740 | 78.042 | 106 | 0.27 | 0.07 |

## Ordering F1-18

The phonons are the learned potential's, from a supercell of 3040 atoms and a mesh of 10×10×4 wave vectors. Distances are those of its static structure, with no thermal expansion.

### Near contacts

Each row is a set of contacts that symmetry makes equal, in the first shell of its two elements. Two elements are listed if their shortest distance is within 1.25 times the larger of their nearest-neighbour distances. A shell ends at the widest gap in their distances that begins within 1.35 times the shortest. σ² is in Å². The last column is the share of the two atoms' separate motion at 300 K that their moving together removes.

| Pair | Length (Å) | In the primitive cell | σ² at 20 K | σ² at 100 K | σ² at 200 K | σ² at 300 K | σ² at 450 K | σ² at 600 K | Correlation |
| --- | --- | --- | --- | --- | --- | --- | --- | --- | --- |
| Mg–O | 1.967 | 1 | 0.0033 | 0.0034 | 0.0037 | 0.0042 | 0.0053 | 0.0065 | 60% |
| Mg–O | 1.967 | 1 | 0.0033 | 0.0034 | 0.0037 | 0.0042 | 0.0053 | 0.0065 | 60% |
| Mg–O | 1.987 | 1 | 0.0036 | 0.0037 | 0.0040 | 0.0047 | 0.0060 | 0.0075 | 59% |
| Mg–O | 1.987 | 1 | 0.0036 | 0.0037 | 0.0040 | 0.0047 | 0.0060 | 0.0075 | 58% |
| Mg–O | 2.004 | 1 | 0.0036 | 0.0037 | 0.0041 | 0.0047 | 0.0061 | 0.0076 | 56% |
| Mg–O | 2.004 | 1 | 0.0036 | 0.0037 | 0.0040 | 0.0047 | 0.0061 | 0.0076 | 56% |
| Mg–O | 2.007 | 1 | 0.0036 | 0.0037 | 0.0041 | 0.0048 | 0.0061 | 0.0076 | 55% |
| Mg–O | 2.007 | 1 | 0.0036 | 0.0037 | 0.0041 | 0.0048 | 0.0061 | 0.0076 | 55% |
| Mg–O | 2.010 | 1 | 0.0037 | 0.0038 | 0.0043 | 0.0051 | 0.0067 | 0.0084 | 49% |
| Mg–O | 2.012 | 1 | 0.0037 | 0.0039 | 0.0044 | 0.0052 | 0.0068 | 0.0085 | 49% |
| Mg–O | 2.017 | 1 | 0.0039 | 0.0040 | 0.0044 | 0.0052 | 0.0068 | 0.0086 | 55% |
| Mg–O | 2.017 | 1 | 0.0039 | 0.0040 | 0.0044 | 0.0052 | 0.0068 | 0.0086 | 55% |
| Mg–O | 2.092 | 1 | 0.0051 | 0.0053 | 0.0065 | 0.0083 | 0.0114 | 0.0146 | 45% |
| Mg–O | 2.093 | 1 | 0.0051 | 0.0053 | 0.0064 | 0.0081 | 0.0111 | 0.0143 | 48% |
| Mg–O | 2.122 | 1 | 0.0058 | 0.0062 | 0.0080 | 0.0105 | 0.0146 | 0.0190 | 46% |
| Mg–O | 2.122 | 1 | 0.0058 | 0.0062 | 0.0080 | 0.0105 | 0.0146 | 0.0190 | 46% |
| Mg–O | 2.227 | 1 | 0.0061 | 0.0066 | 0.0087 | 0.0116 | 0.0162 | 0.0211 | 19% |
| Mg–O | 2.228 | 1 | 0.0060 | 0.0065 | 0.0086 | 0.0114 | 0.0159 | 0.0207 | 18% |
| Mg–O | 2.380 | 1 | 0.0082 | 0.0102 | 0.0155 | 0.0216 | 0.0313 | 0.0412 | −11% |
| Mg–O | 2.380 | 1 | 0.0082 | 0.0102 | 0.0154 | 0.0216 | 0.0313 | 0.0411 | −11% |
| Zn–O | 1.971 | 1 | 0.0029 | 0.0030 | 0.0034 | 0.0040 | 0.0052 | 0.0066 | 62% |
| Zn–O | 1.971 | 1 | 0.0029 | 0.0030 | 0.0034 | 0.0040 | 0.0052 | 0.0066 | 62% |
| Zn–O | 1.975 | 1 | 0.0029 | 0.0030 | 0.0034 | 0.0041 | 0.0054 | 0.0068 | 62% |
| Zn–O | 1.975 | 1 | 0.0029 | 0.0030 | 0.0034 | 0.0041 | 0.0054 | 0.0068 | 62% |
| Zn–O | 1.979 | 1 | 0.0030 | 0.0031 | 0.0036 | 0.0044 | 0.0058 | 0.0074 | 57% |
| Zn–O | 1.982 | 1 | 0.0029 | 0.0030 | 0.0035 | 0.0042 | 0.0055 | 0.0070 | 61% |
| Zn–O | 1.982 | 1 | 0.0029 | 0.0030 | 0.0035 | 0.0042 | 0.0055 | 0.0070 | 61% |
| Zn–O | 1.983 | 1 | 0.0030 | 0.0031 | 0.0037 | 0.0045 | 0.0060 | 0.0076 | 56% |
| Zn–O | 1.994 | 1 | 0.0032 | 0.0033 | 0.0039 | 0.0048 | 0.0063 | 0.0081 | 61% |
| Zn–O | 1.994 | 1 | 0.0032 | 0.0033 | 0.0039 | 0.0048 | 0.0064 | 0.0081 | 60% |
| Zn–O | 2.018 | 1 | 0.0033 | 0.0035 | 0.0042 | 0.0052 | 0.0070 | 0.0090 | 57% |
| Zn–O | 2.018 | 1 | 0.0033 | 0.0035 | 0.0042 | 0.0052 | 0.0070 | 0.0090 | 57% |
| Zn–O | 2.118 | 1 | 0.0047 | 0.0052 | 0.0071 | 0.0095 | 0.0135 | 0.0176 | 46% |
| Zn–O | 2.118 | 1 | 0.0047 | 0.0052 | 0.0071 | 0.0095 | 0.0135 | 0.0176 | 46% |
| Zn–O | 2.160 | 1 | 0.0051 | 0.0064 | 0.0094 | 0.0130 | 0.0186 | 0.0244 | 32% |
| Zn–O | 2.173 | 1 | 0.0053 | 0.0066 | 0.0099 | 0.0137 | 0.0197 | 0.0258 | 30% |
| Zn–O | 2.384 | 1 | 0.0063 | 0.0084 | 0.0132 | 0.0187 | 0.0272 | 0.0358 | −5% |
| Zn–O | 2.384 | 1 | 0.0063 | 0.0084 | 0.0132 | 0.0187 | 0.0272 | 0.0358 | −5% |
| Zn–O | 2.502 | 1 | 0.0069 | 0.0104 | 0.0173 | 0.0247 | 0.0363 | 0.0479 | −18% |
| Zn–O | 2.520 | 1 | 0.0069 | 0.0102 | 0.0168 | 0.0241 | 0.0353 | 0.0466 | −18% |
| Cd–O | 2.180 | 1 | 0.0028 | 0.0030 | 0.0036 | 0.0045 | 0.0060 | 0.0076 | 56% |
| Cd–O | 2.183 | 1 | 0.0028 | 0.0030 | 0.0036 | 0.0045 | 0.0061 | 0.0077 | 55% |
| Cd–O | 2.210 | 1 | 0.0029 | 0.0032 | 0.0040 | 0.0050 | 0.0068 | 0.0087 | 52% |
| Cd–O | 2.219 | 1 | 0.0030 | 0.0033 | 0.0041 | 0.0052 | 0.0071 | 0.0091 | 51% |
| Cd–O | 2.226 | 1 | 0.0031 | 0.0033 | 0.0041 | 0.0052 | 0.0070 | 0.0090 | 51% |
| Cd–O | 2.228 | 1 | 0.0032 | 0.0034 | 0.0041 | 0.0052 | 0.0071 | 0.0091 | 51% |
| Cd–O | 2.235 | 1 | 0.0032 | 0.0034 | 0.0042 | 0.0053 | 0.0073 | 0.0094 | 49% |
| Cd–O | 2.236 | 1 | 0.0032 | 0.0034 | 0.0042 | 0.0053 | 0.0073 | 0.0094 | 49% |
| Cd–O | 2.243 | 1 | 0.0031 | 0.0033 | 0.0040 | 0.0050 | 0.0068 | 0.0087 | 49% |
| Cd–O | 2.244 | 1 | 0.0031 | 0.0033 | 0.0040 | 0.0050 | 0.0068 | 0.0087 | 49% |
| Cd–O | 2.244 | 1 | 0.0031 | 0.0033 | 0.0040 | 0.0050 | 0.0068 | 0.0087 | 49% |
| Cd–O | 2.244 | 1 | 0.0031 | 0.0033 | 0.0040 | 0.0050 | 0.0068 | 0.0087 | 49% |
| Cd–O | 2.249 | 1 | 0.0031 | 0.0033 | 0.0041 | 0.0051 | 0.0069 | 0.0089 | 48% |
| Cd–O | 2.249 | 1 | 0.0031 | 0.0033 | 0.0040 | 0.0051 | 0.0069 | 0.0089 | 48% |
| Cd–O | 2.250 | 1 | 0.0031 | 0.0033 | 0.0041 | 0.0051 | 0.0069 | 0.0089 | 48% |
| Cd–O | 2.250 | 1 | 0.0031 | 0.0033 | 0.0041 | 0.0051 | 0.0069 | 0.0089 | 48% |
| Cd–O | 2.261 | 1 | 0.0033 | 0.0036 | 0.0045 | 0.0058 | 0.0080 | 0.0103 | 46% |
| Cd–O | 2.261 | 1 | 0.0033 | 0.0036 | 0.0045 | 0.0058 | 0.0079 | 0.0102 | 46% |
| Cd–O | 2.262 | 1 | 0.0033 | 0.0036 | 0.0045 | 0.0058 | 0.0079 | 0.0102 | 46% |
| Cd–O | 2.264 | 1 | 0.0033 | 0.0036 | 0.0046 | 0.0058 | 0.0080 | 0.0104 | 45% |
| Cd–O | 2.310 | 1 | 0.0042 | 0.0045 | 0.0059 | 0.0078 | 0.0109 | 0.0141 | 49% |
| Cd–O | 2.311 | 1 | 0.0042 | 0.0045 | 0.0059 | 0.0078 | 0.0109 | 0.0142 | 49% |
| Cd–O | 2.312 | 1 | 0.0041 | 0.0044 | 0.0057 | 0.0074 | 0.0104 | 0.0135 | 51% |
| Cd–O | 2.312 | 1 | 0.0041 | 0.0044 | 0.0057 | 0.0074 | 0.0104 | 0.0134 | 50% |
| Cd–O | 2.313 | 1 | 0.0041 | 0.0044 | 0.0057 | 0.0074 | 0.0104 | 0.0135 | 50% |
| Cd–O | 2.314 | 1 | 0.0041 | 0.0044 | 0.0057 | 0.0074 | 0.0104 | 0.0135 | 50% |
| Cd–O | 2.314 | 1 | 0.0041 | 0.0044 | 0.0057 | 0.0074 | 0.0104 | 0.0135 | 50% |
| Cd–O | 2.314 | 1 | 0.0041 | 0.0044 | 0.0057 | 0.0074 | 0.0104 | 0.0135 | 50% |
| Cd–O | 2.314 | 1 | 0.0042 | 0.0045 | 0.0060 | 0.0079 | 0.0110 | 0.0143 | 48% |
| Cd–O | 2.316 | 1 | 0.0042 | 0.0046 | 0.0060 | 0.0079 | 0.0111 | 0.0145 | 48% |
| Cd–O | 2.318 | 1 | 0.0042 | 0.0045 | 0.0060 | 0.0079 | 0.0111 | 0.0144 | 48% |
| Cd–O | 2.318 | 1 | 0.0042 | 0.0045 | 0.0060 | 0.0079 | 0.0110 | 0.0144 | 49% |
| Cd–O | 2.319 | 1 | 0.0042 | 0.0045 | 0.0060 | 0.0079 | 0.0111 | 0.0144 | 48% |
| Cd–O | 2.319 | 1 | 0.0041 | 0.0044 | 0.0057 | 0.0075 | 0.0106 | 0.0137 | 48% |
| Cd–O | 2.319 | 1 | 0.0041 | 0.0044 | 0.0057 | 0.0076 | 0.0106 | 0.0137 | 49% |
| Cd–O | 2.321 | 1 | 0.0042 | 0.0046 | 0.0060 | 0.0079 | 0.0111 | 0.0145 | 48% |
| Cd–O | 2.427 | 1 | 0.0048 | 0.0056 | 0.0080 | 0.0109 | 0.0156 | 0.0204 | 27% |
| Cd–O | 2.430 | 1 | 0.0048 | 0.0056 | 0.0080 | 0.0110 | 0.0157 | 0.0206 | 26% |
| Cd–O | 2.433 | 1 | 0.0048 | 0.0057 | 0.0082 | 0.0112 | 0.0160 | 0.0209 | 26% |
| Cd–O | 2.434 | 1 | 0.0048 | 0.0057 | 0.0082 | 0.0112 | 0.0160 | 0.0210 | 26% |
| Cd–O | 2.443 | 1 | 0.0049 | 0.0058 | 0.0084 | 0.0116 | 0.0166 | 0.0217 | 23% |
| Cd–O | 2.446 | 1 | 0.0049 | 0.0059 | 0.0085 | 0.0117 | 0.0168 | 0.0220 | 24% |
| Cd–O | 2.450 | 1 | 0.0049 | 0.0059 | 0.0086 | 0.0118 | 0.0170 | 0.0222 | 23% |
| Cd–O | 2.451 | 1 | 0.0049 | 0.0059 | 0.0086 | 0.0118 | 0.0170 | 0.0223 | 22% |
| Ba–O | 2.762 | 1 | 0.0045 | 0.0054 | 0.0077 | 0.0105 | 0.0150 | 0.0197 | 26% |
| Ba–O | 2.763 | 1 | 0.0045 | 0.0054 | 0.0077 | 0.0105 | 0.0151 | 0.0197 | 25% |
| Ba–O | 2.774 | 1 | 0.0041 | 0.0050 | 0.0072 | 0.0098 | 0.0140 | 0.0184 | 25% |
| Ba–O | 2.774 | 1 | 0.0041 | 0.0050 | 0.0072 | 0.0098 | 0.0140 | 0.0184 | 25% |
| Ba–O | 2.774 | 1 | 0.0040 | 0.0049 | 0.0070 | 0.0095 | 0.0136 | 0.0178 | 25% |
| Ba–O | 2.775 | 1 | 0.0046 | 0.0055 | 0.0079 | 0.0107 | 0.0154 | 0.0201 | 24% |
| Ba–O | 2.775 | 1 | 0.0040 | 0.0049 | 0.0070 | 0.0095 | 0.0136 | 0.0177 | 24% |
| Ba–O | 2.776 | 1 | 0.0046 | 0.0055 | 0.0079 | 0.0108 | 0.0154 | 0.0202 | 24% |
| Ba–O | 2.781 | 1 | 0.0046 | 0.0056 | 0.0081 | 0.0111 | 0.0159 | 0.0208 | 23% |
| Ba–O | 2.782 | 1 | 0.0046 | 0.0056 | 0.0081 | 0.0111 | 0.0159 | 0.0209 | 24% |
| Ba–O | 2.787 | 1 | 0.0046 | 0.0056 | 0.0082 | 0.0112 | 0.0161 | 0.0211 | 23% |
| Ba–O | 2.788 | 1 | 0.0046 | 0.0057 | 0.0082 | 0.0113 | 0.0161 | 0.0212 | 22% |
| Ba–O | 2.788 | 1 | 0.0041 | 0.0050 | 0.0072 | 0.0098 | 0.0140 | 0.0184 | 22% |
| Ba–O | 2.788 | 1 | 0.0041 | 0.0050 | 0.0072 | 0.0098 | 0.0140 | 0.0184 | 23% |
| Ba–O | 2.795 | 1 | 0.0058 | 0.0074 | 0.0114 | 0.0159 | 0.0232 | 0.0305 | 16% |
| Ba–O | 2.795 | 1 | 0.0058 | 0.0074 | 0.0114 | 0.0160 | 0.0232 | 0.0306 | 16% |
| Ba–O | 2.804 | 1 | 0.0058 | 0.0074 | 0.0114 | 0.0161 | 0.0234 | 0.0308 | 15% |
| Ba–O | 2.805 | 1 | 0.0058 | 0.0074 | 0.0115 | 0.0161 | 0.0234 | 0.0308 | 15% |
| Ba–O | 2.807 | 1 | 0.0059 | 0.0076 | 0.0117 | 0.0165 | 0.0240 | 0.0316 | 16% |
| Ba–O | 2.807 | 1 | 0.0059 | 0.0076 | 0.0117 | 0.0165 | 0.0240 | 0.0316 | 16% |
| Ba–O | 2.815 | 1 | 0.0060 | 0.0077 | 0.0120 | 0.0169 | 0.0245 | 0.0323 | 15% |
| Ba–O | 2.815 | 1 | 0.0060 | 0.0077 | 0.0120 | 0.0169 | 0.0245 | 0.0323 | 15% |
| Ba–O | 2.822 | 1 | 0.0042 | 0.0052 | 0.0075 | 0.0102 | 0.0146 | 0.0191 | 20% |
| Ba–O | 2.822 | 1 | 0.0042 | 0.0052 | 0.0075 | 0.0102 | 0.0146 | 0.0191 | 21% |
| Ba–O | 2.845 | 1 | 0.0060 | 0.0079 | 0.0123 | 0.0173 | 0.0252 | 0.0333 | 12% |
| Ba–O | 2.845 | 1 | 0.0060 | 0.0079 | 0.0123 | 0.0173 | 0.0252 | 0.0333 | 13% |
| Ba–O | 2.852 | 1 | 0.0061 | 0.0079 | 0.0123 | 0.0174 | 0.0253 | 0.0334 | 12% |
| Ba–O | 2.852 | 1 | 0.0060 | 0.0079 | 0.0123 | 0.0174 | 0.0253 | 0.0334 | 11% |
| Ba–O | 2.854 | 1 | 0.0059 | 0.0077 | 0.0120 | 0.0170 | 0.0247 | 0.0326 | 10% |
| Ba–O | 2.854 | 1 | 0.0059 | 0.0077 | 0.0121 | 0.0170 | 0.0247 | 0.0326 | 10% |
| Ba–O | 2.864 | 1 | 0.0060 | 0.0079 | 0.0123 | 0.0174 | 0.0253 | 0.0334 | 8% |
| Ba–O | 2.864 | 1 | 0.0060 | 0.0079 | 0.0123 | 0.0173 | 0.0253 | 0.0333 | 9% |
| Ba–Mg | 3.228 | 1 | 0.0029 | 0.0036 | 0.0052 | 0.0071 | 0.0101 | 0.0133 | 38% |
| Ba–Mg | 3.228 | 1 | 0.0029 | 0.0036 | 0.0052 | 0.0071 | 0.0101 | 0.0133 | 38% |
| Ba–Mg | 3.503 | 1 | 0.0034 | 0.0044 | 0.0067 | 0.0093 | 0.0135 | 0.0178 | 30% |
| Ba–Mg | 3.504 | 1 | 0.0034 | 0.0044 | 0.0067 | 0.0093 | 0.0135 | 0.0178 | 30% |
| Ba–Mg | 3.506 | 1 | 0.0034 | 0.0044 | 0.0067 | 0.0093 | 0.0134 | 0.0176 | 33% |
| Ba–Mg | 3.506 | 1 | 0.0034 | 0.0044 | 0.0067 | 0.0093 | 0.0134 | 0.0176 | 34% |
| Ba–Mg | 3.512 | 1 | 0.0034 | 0.0044 | 0.0067 | 0.0094 | 0.0135 | 0.0178 | 30% |
| Ba–Mg | 3.512 | 1 | 0.0034 | 0.0044 | 0.0067 | 0.0094 | 0.0135 | 0.0178 | 29% |
| Ba–Mg | 3.515 | 1 | 0.0034 | 0.0044 | 0.0067 | 0.0093 | 0.0134 | 0.0176 | 32% |
| Ba–Mg | 3.515 | 1 | 0.0034 | 0.0044 | 0.0067 | 0.0093 | 0.0134 | 0.0176 | 32% |
| Ba–Zn | 3.196 | 1 | 0.0023 | 0.0031 | 0.0051 | 0.0072 | 0.0106 | 0.0140 | 38% |
| Ba–Zn | 3.197 | 1 | 0.0023 | 0.0031 | 0.0051 | 0.0072 | 0.0106 | 0.0140 | 38% |
| Ba–Zn | 3.440 | 1 | 0.0028 | 0.0042 | 0.0072 | 0.0104 | 0.0153 | 0.0203 | 34% |
| Ba–Zn | 3.440 | 1 | 0.0028 | 0.0042 | 0.0072 | 0.0104 | 0.0153 | 0.0203 | 34% |
| Ba–Zn | 3.447 | 1 | 0.0028 | 0.0042 | 0.0071 | 0.0103 | 0.0152 | 0.0202 | 33% |
| Ba–Zn | 3.447 | 1 | 0.0028 | 0.0042 | 0.0071 | 0.0103 | 0.0152 | 0.0202 | 34% |
| Ba–Zn | 3.547 | 1 | 0.0030 | 0.0047 | 0.0081 | 0.0118 | 0.0174 | 0.0231 | 28% |
| Ba–Zn | 3.547 | 1 | 0.0030 | 0.0047 | 0.0081 | 0.0118 | 0.0174 | 0.0231 | 28% |
| Ba–Zn | 3.572 | 1 | 0.0030 | 0.0047 | 0.0082 | 0.0119 | 0.0176 | 0.0233 | 27% |
| Ba–Zn | 3.572 | 1 | 0.0030 | 0.0047 | 0.0082 | 0.0119 | 0.0176 | 0.0233 | 28% |
| Ba–Ba | 3.421 | 1 | 0.0019 | 0.0027 | 0.0045 | 0.0066 | 0.0097 | 0.0129 | 46% |
| Ba–Ba | 3.423 | 1 | 0.0019 | 0.0026 | 0.0045 | 0.0065 | 0.0095 | 0.0126 | 45% |
| Ba–Ba | 3.455 | 1 | 0.0019 | 0.0027 | 0.0046 | 0.0066 | 0.0098 | 0.0129 | 44% |
| Ba–Ba | 3.456 | 1 | 0.0019 | 0.0027 | 0.0047 | 0.0068 | 0.0100 | 0.0132 | 45% |
| Ba–Ba | 4.491 | 1 | 0.0030 | 0.0059 | 0.0110 | 0.0163 | 0.0243 | 0.0324 | 17% |
| Ba–Ba | 4.492 | 1 | 0.0030 | 0.0059 | 0.0110 | 0.0163 | 0.0243 | 0.0324 | 17% |
| Ba–Ba | 4.492 | 2 | 0.0030 | 0.0060 | 0.0112 | 0.0165 | 0.0246 | 0.0327 | 17% |

Where a shell is narrow, a measurement sees its thermal σ² and the static variance of its lengths added together. By kind, and split at any gap of over 0.2 Å, these are:

| Pair | Contacts in the primitive cell | Mean length (Å) | Static variance (Å²) | Thermal σ² at 20 K (Å²) | At 300 K | Range of lengths (Å) | Range of σ² at 300 K |
| --- | --- | --- | --- | --- | --- | --- | --- |
| Mg–O | 20 | 2.082 | 0.0155 | 0.0047 | 0.0081 | 1.967 to 2.380 | 0.0042 to 0.0216 |
| Zn–O from 1.97 Å | 16 | 2.026 | 0.0049 | 0.0035 | 0.0062 | 1.971 to 2.173 | 0.0040 to 0.0137 |
| Zn–O from 2.38 Å | 4 | 2.447 | 0.0041 | 0.0066 | 0.0215 | 2.384 to 2.520 | 0.0187 to 0.0247 |
| Cd–O | 44 | 2.302 | 0.0057 | 0.0038 | 0.0072 | 2.180 to 2.451 | 0.0045 to 0.0118 |
| Ba–O | 32 | 2.806 | 0.0010 | 0.0051 | 0.0136 | 2.762 to 2.864 | 0.0095 to 0.0174 |
| Ba–Mg from 3.23 Å | 2 | 3.228 | 0.0000 | 0.0029 | 0.0071 | 3.228 to 3.228 | 0.0071 to 0.0071 |
| Ba–Mg from 3.50 Å | 8 | 3.509 | 0.0000 | 0.0034 | 0.0093 | 3.503 to 3.515 | 0.0093 to 0.0094 |
| Ba–Zn from 3.20 Å | 2 | 3.197 | 0.0000 | 0.0023 | 0.0072 | 3.196 to 3.197 | 0.0072 to 0.0072 |
| Ba–Zn from 3.44 Å | 8 | 3.502 | 0.0034 | 0.0029 | 0.0111 | 3.440 to 3.572 | 0.0103 to 0.0119 |
| Ba–Ba from 3.42 Å | 4 | 3.439 | 0.0003 | 0.0019 | 0.0066 | 3.421 to 3.456 | 0.0065 to 0.0068 |
| Ba–Ba from 4.49 Å | 4 | 4.492 | 0.0000 | 0.0030 | 0.0164 | 4.491 to 4.492 | 0.0163 to 0.0165 |

### Pair distribution

Every pair within 13.5 Å adds a Gaussian of variance σ² at its distance. With ρᵢⱼ(r) the pairs of two elements per Å and per atom, each counted from both of its atoms, ρ the atoms per Å³ and w an element's weight, G(r) = Σ wᵢ·wⱼ·ρᵢⱼ(r)/(⟨w⟩²·r) − 4πr·ρ. Here ρ = 1/13.419. For X-rays w is taken as the atomic number, and for neutrons it is the natural element's scattering length in pymatgen's table. At 300 K, in 1/Å²:

| r (Å) | X-rays | neutrons |
| --- | --- | --- |
| 1.20 | −1.12 | −1.12 |
| 1.30 | −1.22 | −1.22 |
| 1.40 | −1.31 | −1.31 |
| 1.50 | −1.40 | −1.40 |
| 1.60 | −1.50 | −1.50 |
| 1.70 | −1.59 | −1.59 |
| 1.80 | −1.66 | −1.60 |
| 1.90 | −1.27 | −0.08 |
| 2.00 | −0.70 | 2.19 |
| 2.10 | −1.03 | 0.54 |
| 2.20 | 0.21 | 1.55 |
| 2.30 | 0.43 | 1.66 |
| 2.40 | −0.89 | −0.19 |
| 2.50 | −1.72 | −1.35 |
| 2.60 | −1.87 | −1.65 |
| 2.70 | −1.32 | −0.99 |
| 2.80 | −0.82 | −0.04 |
| 2.90 | −1.05 | 0.44 |
| 3.00 | −1.27 | 0.67 |
| 3.10 | −0.12 | 0.99 |
| 3.20 | 4.76 | 1.66 |
| 3.30 | 7.21 | 1.93 |
| 3.40 | 6.62 | 2.53 |
| 3.50 | 6.74 | 1.67 |
| 3.60 | 2.93 | −1.07 |
| 3.70 | −0.69 | −2.46 |
| 3.80 | −1.92 | −2.16 |
| 3.90 | −2.04 | −0.74 |
| 4.00 | −1.51 | 0.98 |
| 4.10 | −1.13 | 1.85 |
| 4.20 | −1.54 | 0.96 |
| 4.30 | −2.33 | −0.88 |
| 4.40 | −1.67 | −1.46 |
| 4.50 | −0.59 | −0.98 |
| 4.60 | −1.23 | −0.57 |
| 4.70 | −1.04 | −0.15 |
| 4.80 | −1.51 | −0.64 |
| 4.90 | −2.32 | −1.46 |
| 5.00 | −1.23 | −0.87 |
| 5.10 | −0.23 | 0.11 |
| 5.20 | −0.99 | 0.19 |
| 5.30 | −1.63 | −0.40 |
| 5.40 | −0.93 | −0.58 |
| 5.50 | 1.61 | 1.08 |
| 5.60 | 4.51 | 3.25 |
| 5.70 | 4.47 | 3.28 |
| 5.80 | 3.37 | 2.13 |
| 5.90 | 3.69 | 1.93 |
| 6.00 | 3.84 | 1.46 |
| 6.10 | 1.73 | −0.53 |
| 6.20 | −1.87 | −2.55 |
| 6.30 | −3.36 | −3.03 |
| 6.40 | −1.84 | −2.07 |
| 6.50 | −0.27 | −1.61 |
| 6.60 | −1.20 | −2.46 |
| 6.70 | −1.61 | −2.37 |
| 6.80 | −0.47 | −0.87 |
| 6.90 | −0.14 | 0.46 |
| 7.00 | 0.27 | 1.38 |
| 7.10 | 2.08 | 2.31 |
| 7.20 | 2.05 | 2.14 |
| 7.30 | 0.02 | 0.88 |
| 7.40 | −1.33 | 0.52 |
| 7.50 | −1.68 | 1.28 |
| 7.60 | −1.36 | 1.31 |
| 7.70 | −0.03 | 0.61 |
| 7.80 | 1.13 | 0.26 |
| 7.90 | −0.40 | −0.47 |
| 8.00 | −2.20 | −1.46 |

### Kinetic energies and isotopes

An atom's kinetic energy K is half of its share of every mode's energy, and its mean force constant is its mass times its mean square angular frequency. K exceeds the classical 3kT/2 by an amount that, when hot, goes as the force constant over the mass, so among one element's sites the stiffest draws the heavy isotopes most. Modes too soft to count elsewhere are given their classical energy here. For a nominal isotope one unit heavier than the element's mean mass m, whether or not it has one, ln β = (K/kT − 3/2)/(m + 1), to first order in the mass. For the first site below at 300 K that is (48.204/25.852 − 1.5)/(16.00 + 1) = 21.45×10⁻³. Between two phases at equilibrium the difference of their 1000 ln β is the vibrational part of the fractionation, per thousand. In the heaviest elements the nucleus's size matters more.

| Element | Atoms | Nearest neighbour (Å) | K at 20 K (meV) | K at 300 K | K at 600 K | Force constant (N/m) | 1000 ln β at 300 K | At 600 K |
| --- | --- | --- | --- | --- | --- | --- | --- | --- |
| O | 1 | 2.244 | 32.692 | 48.204 | 82.493 | 127 | 21.45 | 5.62 |
| O | 1 | 2.226 | 33.173 | 48.403 | 82.597 | 130 | 21.90 | 5.74 |
| O | 1 | 2.236 | 33.070 | 48.326 | 82.553 | 129 | 21.73 | 5.69 |
| O | 1 | 2.243 | 32.715 | 48.215 | 82.499 | 127 | 21.47 | 5.62 |
| O | 1 | 1.994 | 36.648 | 50.533 | 83.777 | 161 | 26.75 | 7.08 |
| O | 1 | 1.979 | 30.411 | 47.669 | 82.263 | 122 | 20.23 | 5.36 |
| O | 1 | 1.971 | 39.837 | 52.612 | 84.947 | 192 | 31.48 | 8.41 |
| O | 1 | 1.967 | 39.652 | 52.504 | 84.893 | 191 | 31.23 | 8.35 |
| O | 1 | 1.983 | 30.161 | 47.494 | 82.164 | 119 | 19.83 | 5.24 |
| O | 1 | 2.017 | 36.020 | 50.150 | 83.570 | 156 | 25.88 | 6.84 |
| O | 1 | 2.244 | 32.703 | 48.211 | 82.497 | 127 | 21.46 | 5.62 |
| O | 1 | 2.235 | 33.046 | 48.309 | 82.544 | 129 | 21.69 | 5.68 |
| O | 1 | 2.228 | 33.089 | 48.357 | 82.572 | 129 | 21.80 | 5.71 |
| O | 1 | 2.244 | 32.678 | 48.194 | 82.487 | 127 | 21.43 | 5.61 |
| O | 1 | 2.018 | 36.113 | 50.103 | 83.534 | 155 | 25.77 | 6.80 |
| O | 1 | 2.010 | 30.791 | 47.802 | 82.329 | 124 | 20.53 | 5.43 |
| O | 1 | 1.971 | 39.834 | 52.609 | 84.946 | 192 | 31.47 | 8.41 |
| O | 1 | 1.967 | 39.656 | 52.507 | 84.894 | 191 | 31.24 | 8.35 |
| O | 1 | 2.012 | 30.696 | 47.737 | 82.292 | 123 | 20.39 | 5.39 |
| O | 1 | 1.987 | 36.867 | 50.770 | 83.922 | 165 | 27.29 | 7.24 |
| Mg | 1 | 1.967 | 31.221 | 47.947 | 82.394 | 190 | 14.02 | 3.70 |
| Mg | 1 | 2.004 | 31.412 | 47.665 | 82.214 | 183 | 13.59 | 3.56 |
| Mg | 1 | 1.967 | 31.220 | 47.946 | 82.394 | 190 | 14.01 | 3.70 |
| Mg | 1 | 2.007 | 31.551 | 47.762 | 82.269 | 185 | 13.73 | 3.60 |
| Zn | 1 | 1.975 | 16.881 | 41.863 | 79.148 | 167 | 1.80 | 0.46 |
| Zn | 1 | 1.971 | 17.348 | 41.993 | 79.213 | 174 | 1.87 | 0.48 |
| Zn | 1 | 1.982 | 16.755 | 41.828 | 79.130 | 165 | 1.78 | 0.46 |
| Zn | 1 | 1.971 | 17.348 | 41.992 | 79.213 | 174 | 1.87 | 0.48 |
| Cd | 1 | 2.219 | 12.991 | 40.532 | 78.450 | 160 | 0.60 | 0.15 |
| Cd | 1 | 2.244 | 12.757 | 40.445 | 78.403 | 152 | 0.57 | 0.14 |
| Cd | 1 | 2.243 | 12.744 | 40.445 | 78.404 | 152 | 0.57 | 0.14 |
| Cd | 1 | 2.210 | 13.002 | 40.536 | 78.451 | 161 | 0.60 | 0.15 |
| Cd | 1 | 2.183 | 12.920 | 40.514 | 78.440 | 159 | 0.59 | 0.15 |
| Cd | 1 | 2.249 | 12.810 | 40.449 | 78.405 | 152 | 0.57 | 0.14 |
| Cd | 1 | 2.249 | 12.799 | 40.449 | 78.405 | 152 | 0.57 | 0.14 |
| Cd | 1 | 2.180 | 12.914 | 40.513 | 78.440 | 159 | 0.59 | 0.15 |
| Ba | 1 | 2.774 | 9.789 | 39.744 | 78.044 | 107 | 0.27 | 0.07 |
| Ba | 1 | 2.763 | 9.731 | 39.738 | 78.042 | 106 | 0.27 | 0.07 |
| Ba | 1 | 2.774 | 9.793 | 39.744 | 78.044 | 107 | 0.27 | 0.07 |
| Ba | 1 | 2.762 | 9.735 | 39.739 | 78.042 | 106 | 0.27 | 0.07 |

## Limits

As a test, six supercells were drawn from the harmonic phonons' own distribution of displacements, with zero-point motion. This is the rms force that the harmonic constants miss in them, as a share of the whole, at the first of 100, 300 and 600 K where it passes 40%. The test's supercell is smaller than the phonons', and has harmonic constants of its own. A large share need not shift an element's mean frequency much.

| T (K) | All atoms of ordering F1-1 | O | Mg | Zn | Cd | Ba |
| --- | --- | --- | --- | --- | --- | --- |
| 600 | 38% | 38% | 43% | 38% | 36% | 37% |

| T (K) | All atoms of ordering F1-18 | O | Mg | Zn | Cd | Ba |
| --- | --- | --- | --- | --- | --- | --- |
| 600 | 39% | 39% | 38% | 48% | 34% | 33% |

The motion is harmonic, so the peaks are symmetric. These values have no error bar of their own. For Mg in ordering F1-1 43% of the rms force isn't harmonic at 600 K, so that element's motion is rough from there. For Zn in ordering F1-18 48% of the rms force isn't harmonic at 600 K, so that element's motion is rough from there. No separate long-range electric term is added to the phonons, so the splitting of longitudinal from transverse optical modes is missing at Γ and rough near it. Neutrons are strongly absorbed by natural Cd, and that absorption is left out.
